# Polymorphs under pressure: Zr2Si3Se9O, polymorph S1

DFT here is VASP in r²SCAN+rVV10.

The nominal charges in Zr2Si3Se9O are Zr +4, Si +4, Se -2 and O -2.

## The polymorphs of Zr2Si3Se9O under pressure

Pressure favours the denser polymorph, since its free energy rises at a rate equal to its volume. All are counted from S1, which has the lowest free energy at 300 K among those calculated in DFT, though it need not have the lowest static energy. To first order, one that lies ΔF above it and differs in volume by ΔV overtakes it at P = −ΔF/ΔV, where one GPa times one Å³ is 6.2415 meV. The static energy ΔE gives a second estimate, without vibrations or the orderings' entropy.

No new runs are needed for this. A static energy is that of the polymorph's lowest state, as it was relaxed for the ranking in r²SCAN+rVV10, with no spin–orbit coupling, and a volume is the mean over its states by their shares at 300 K. The free energies are those of the polymorphs' ranking, which adds the learned potential's harmonic vibrations and the orderings' entropy to DFT's energies. A relaxation settles a volume only roughly, so a ΔV within a chosen 0.5%, here 0.13 Å³/atom, is taken to leave the crossing unresolved.

| polymorph | volume (Å³/atom) | ΔV (Å³/atom) | ΔF at 300 K (meV/atom) | static ΔE (meV/atom) | crossing at 300 K (GPa) | static crossing (GPa) |
| --- | --- | --- | --- | --- | --- | --- |
| S1 | 25.991 | 0.000 | 0.00 | 0.00 | — | — |
| S2 | 26.392 | +0.401 | +2.96 | +3.16 | none | none |
| S3 | 26.464 | +0.473 | +3.10 | +3.42 | none | none |
| S4 | 26.381 | +0.390 | +3.23 | +3.92 | none | none |
| S5 | 26.595 | +0.604 | +4.86 | +5.50 | none | none |
| S6 | 26.223 | +0.232 | +4.86 | +5.04 | none | none |
| S7 | 26.853 | +0.862 | +5.21 | +5.51 | none | none |
| S8 | 27.152 | +1.161 | +6.50 | +6.88 | none | none |
| S24 | 29.270 | +3.279 | +11.24 | +11.88 | none | none |
| S317 | 24.323 | -1.668 | +31.17 | +32.20 | 2.99 | 3.09 |

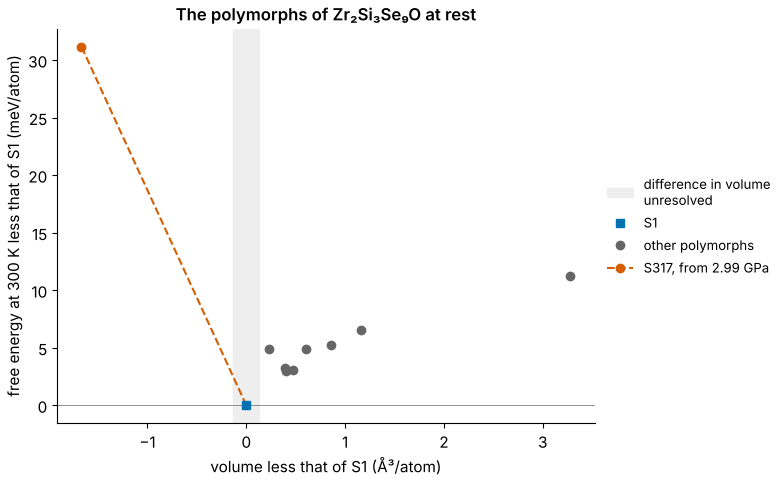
Each polymorph's free energy at 300 K against its static volume, both counted from those of S1. Pressure favours the points to the left. A dashed line leads to each polymorph that takes over, and its steepness is proportional to the pressure at which it does.

First order neglects that two polymorphs may compress differently, so it holds only at a pressure that is small beside the bulk modulus. That of S1 is 16.0 GPa, and the order is followed to a fifth of it, 3.2 GPa. At 300 K, S317 takes over from S1 at 31.17/(1.668 × 6.2415) = 2.99 GPa. Moving their difference in volume by 0.13 either way makes that 2.78 to above 3.2 GPa, and each meV per atom of error in their free energies moves it by 0.10 GPa.

warning: A takeover at over about a twelfth of the bulk modulus can be far off in first order, or not happen at all. The less dense polymorph is often the softer, so the difference in volume shrinks under pressure, which no range here covers.

### How far to trust it

The thermal terms are the learned potential's and harmonic, which is poor for a polymorph with soft modes, and nothing here measures their error. The volumes are static ones at rest, so thermal expansion is left out. Only polymorphs that were calculated in DFT are compared, so a denser one that is high at rest would be missed, and so would decomposition into other compounds.
